# Thermal expansion and heat capacity: TiBe2Se3O10, polymorph S1

The nominal charges in TiBe2Se3O10 are Ti +4, Be +2, Se +4 and O -2.

The phonons here are calculated in the learned interatomic potential that was used for the structure search.

A harmonic crystal doesn't expand. A real one does because its frequencies change with strain, so that straining it can lower the phonons' free energy at the cost of some elastic energy. Two routes are taken. The first expands to first order about the static structure, which gives every direction. The second finds the least of the free energy over several volumes, which also gives the bulk modulus against temperature, but it keeps the static shape of the cell at each volume. Neither includes the change of frequency that the phonons' own amplitudes bring.

## Polymorph S1

The structure (P1, 16 atoms) was taken from DFT and relaxed again in the learned potential, since phonons need a structure at rest in the forces that are used. Its volume went from 13.251 to 13.227 Å³ per atom, a change of −0.2%, and the furthest that an atom moved within the cell was 0.031 Å. The conventional cell is then a = 4.497, b = 7.011 and c = 7.741 Å, with α = 65.7°, β = 78.1° and γ = 72.9°.

The force constants come from moving each of the 16 atoms of the primitive cell by ±0.02 Å along three axes, in a supercell of 2880 atoms. On a mesh of 14×10×8 wave vectors, which avoids Γ, the frequencies reach 30.78 THz and average 13.70 THz. The lowest is 0.24 THz, so none is imaginary.

The mesh's modes are spread as follows, per atom of the crystal. Each mode is divided among the elements by their shares of its kinetic energy.

| Frequency (THz) | All | Be | O | Ti | Se |
| --- | --- | --- | --- | --- | --- |
| 0.00 to 1.03 | 0.0075 | 0.0003 | 0.0026 | 0.0008 | 0.0038 |
| 1.03 to 2.05 | 0.0654 | 0.0021 | 0.0224 | 0.0061 | 0.0349 |
| 2.05 to 3.08 | 0.1367 | 0.0038 | 0.0474 | 0.0091 | 0.0765 |
| 3.08 to 4.10 | 0.1470 | 0.0039 | 0.0553 | 0.0098 | 0.0779 |
| 4.10 to 5.13 | 0.1878 | 0.0038 | 0.0742 | 0.0114 | 0.0985 |
| 5.13 to 6.16 | 0.0993 | 0.0019 | 0.0453 | 0.0084 | 0.0437 |
| 6.16 to 7.18 | 0.1644 | 0.0036 | 0.1055 | 0.0218 | 0.0335 |
| 7.18 to 8.21 | 0.1916 | 0.0046 | 0.1354 | 0.0224 | 0.0292 |
| 8.21 to 9.23 | 0.1241 | 0.0045 | 0.0962 | 0.0124 | 0.0110 |
| 9.23 to 10.26 | 0.1442 | 0.0069 | 0.1137 | 0.0096 | 0.0140 |
| 10.26 to 11.29 | 0.1212 | 0.0062 | 0.0925 | 0.0079 | 0.0146 |
| 11.29 to 12.31 | 0.1126 | 0.0074 | 0.0881 | 0.0077 | 0.0094 |
| 12.31 to 13.34 | 0.1218 | 0.0086 | 0.0991 | 0.0044 | 0.0096 |
| 13.34 to 14.37 | 0.1278 | 0.0095 | 0.0849 | 0.0225 | 0.0109 |
| 14.37 to 15.39 | 0.0855 | 0.0094 | 0.0671 | 0.0044 | 0.0046 |
| 15.39 to 16.42 | 0.0703 | 0.0104 | 0.0517 | 0.0032 | 0.0051 |
| 16.42 to 17.44 | 0.0898 | 0.0134 | 0.0642 | 0.0060 | 0.0062 |
| 17.44 to 18.47 | 0.0352 | 0.0166 | 0.0147 | 0.0010 | 0.0028 |
| 18.47 to 19.50 | 0.0598 | 0.0215 | 0.0318 | 0.0013 | 0.0052 |
| 19.50 to 20.52 | 0.0747 | 0.0137 | 0.0521 | 0.0010 | 0.0078 |
| 20.52 to 21.55 | 0.1484 | 0.0475 | 0.0863 | 0.0009 | 0.0138 |
| 21.55 to 22.57 | 0.0968 | 0.0372 | 0.0521 | 0.0008 | 0.0067 |
| 22.57 to 23.60 | 0.1357 | 0.0523 | 0.0708 | 0.0016 | 0.0111 |
| 23.60 to 24.63 | 0.0814 | 0.0247 | 0.0477 | 0.0019 | 0.0071 |
| 24.63 to 25.65 | 0.0706 | 0.0120 | 0.0500 | 0.0020 | 0.0067 |
| 25.65 to 26.68 | 0.0600 | 0.0067 | 0.0472 | 0.0008 | 0.0053 |
| 26.68 to 27.70 | 0.0708 | 0.0102 | 0.0539 | 0.0007 | 0.0059 |
| 27.70 to 28.73 | 0.0896 | 0.0188 | 0.0646 | 0.0024 | 0.0038 |
| 28.73 to 29.76 | 0.0616 | 0.0097 | 0.0456 | 0.0040 | 0.0023 |
| 29.76 to 30.78 | 0.0183 | 0.0039 | 0.0125 | 0.0014 | 0.0005 |

### Heat capacity and entropy

With x = hν/kT, a mode adds k·x²eˣ/(eˣ − 1)² to the heat capacity, k[x/(eˣ − 1) − ln(1 − e⁻ˣ)] to the entropy, and hν/2 + kT ln(1 − e⁻ˣ) to the free energy. These are averaged over the mesh, and given per atom. The mean square frequency is 254.10 THz², which corresponds to a Debye temperature of (h/k)·√(5⟨ν²⟩/3) = 988 K.

| T (K) | Free energy (meV) | Energy (meV) | Entropy (k) | Cv (k) | Cv (J/(g K)) |
| --- | --- | --- | --- | --- | --- |
| 0 | 85.02 | 85.02 | 0.0000 | 0.0000 | 0.0000 |
| 30 | 84.99 | 85.10 | 0.0427 | 0.1079 | 0.0310 |
| 40 | 84.93 | 85.23 | 0.0850 | 0.1919 | 0.0552 |
| 50 | 84.84 | 85.43 | 0.1376 | 0.2838 | 0.0816 |
| 75 | 84.37 | 86.30 | 0.2977 | 0.5225 | 0.1502 |
| 100 | 83.54 | 87.68 | 0.4800 | 0.7536 | 0.2166 |
| 125 | 82.30 | 89.53 | 0.6715 | 0.9679 | 0.2782 |
| 150 | 80.64 | 91.83 | 0.8656 | 1.1643 | 0.3347 |
| 200 | 76.08 | 97.61 | 1.2491 | 1.5075 | 0.4333 |
| 250 | 69.90 | 104.73 | 1.6168 | 1.7888 | 0.5142 |
| 300 | 62.18 | 112.95 | 1.9636 | 2.0138 | 0.5789 |
| 350 | 53.01 | 122.02 | 2.2879 | 2.1910 | 0.6298 |
| 400 | 42.50 | 131.77 | 2.5899 | 2.3298 | 0.6697 |
| 450 | 30.73 | 142.05 | 2.8709 | 2.4389 | 0.7011 |
| 500 | 17.79 | 152.76 | 3.1325 | 2.5253 | 0.7259 |
| 600 | −11.29 | 175.09 | 3.6048 | 2.6501 | 0.7618 |
| 700 | −44.18 | 198.31 | 4.0199 | 2.7331 | 0.7856 |
| 800 | −80.44 | 222.12 | 4.3888 | 2.7904 | 0.8021 |
| 900 | −119.71 | 246.36 | 4.7200 | 2.8315 | 0.8139 |
| 1000 | −161.69 | 270.89 | 5.0200 | 2.8617 | 0.8226 |

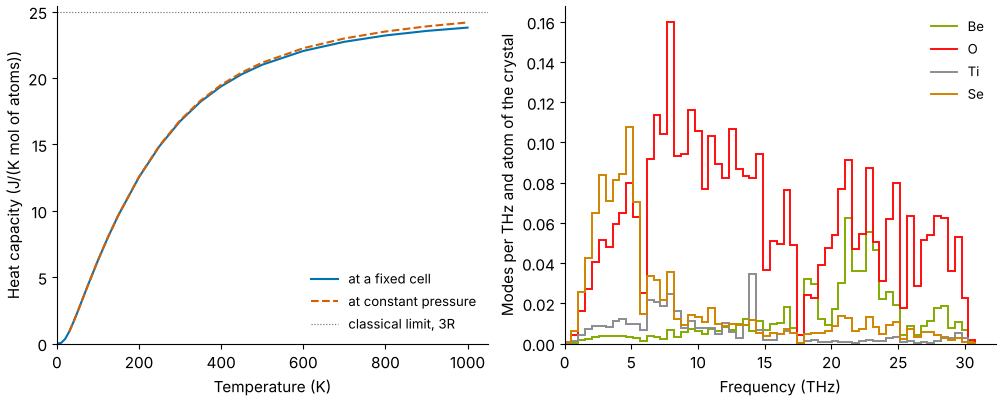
The lattice's heat capacity in S1 (left), and the density of the phonons from which it comes, divided among the elements by their shares of each mode's kinetic energy (right).

### Stiffness

The cell was strained by ±0.6% in each of the six Voigt directions, with shears as engineering strains, and its atoms were relaxed each time. x, y and z are the Cartesian axes in which the conventional cell's unit vectors are a = (1.000, 0.000, 0.000), b = (0.294, 0.956, 0.000), c = (0.206, 0.366, 0.907). Stresses are in GPa, and positive in tension.

| Strain | xx | yy | zz | yz | xz | xy | Energy (meV/atom) | Largest shift (Å) |
| --- | --- | --- | --- | --- | --- | --- | --- | --- |
| +xx | 0.641 | 0.112 | 0.120 | 0.000 | −0.054 | −0.021 | 0.159 | 0.015 |
| −xx | −0.659 | −0.118 | −0.123 | 0.003 | 0.054 | 0.018 | 0.162 | 0.015 |
| +yy | 0.112 | 0.584 | 0.120 | 0.009 | −0.020 | −0.046 | 0.146 | 0.013 |
| −yy | −0.118 | −0.601 | −0.124 | −0.006 | 0.019 | 0.048 | 0.148 | 0.013 |
| +zz | 0.118 | 0.118 | 0.542 | 0.082 | −0.138 | 0.016 | 0.135 | 0.013 |
| −zz | −0.125 | −0.126 | −0.546 | −0.082 | 0.144 | −0.015 | 0.135 | 0.013 |
| +yz | −0.001 | 0.006 | 0.080 | 0.186 | 0.000 | −0.032 | 0.047 | 0.010 |
| −yz | 0.000 | −0.008 | −0.083 | −0.183 | 0.001 | 0.031 | 0.045 | 0.010 |
| +xz | −0.053 | −0.020 | −0.141 | −0.001 | 0.142 | 0.026 | 0.035 | 0.014 |
| −xz | 0.055 | 0.019 | 0.141 | 0.001 | −0.145 | −0.025 | 0.036 | 0.014 |
| +xy | −0.021 | −0.047 | 0.015 | −0.031 | 0.025 | 0.212 | 0.052 | 0.008 |
| −xy | 0.018 | 0.046 | −0.015 | 0.032 | −0.026 | −0.213 | 0.053 | 0.008 |

Each column of the stiffness is the difference between two such stresses over 0.012. So C₁₁ = (0.641 − (−0.659))/0.012 = 108.3 GPa. Making the matrix symmetric and giving it the relaxed structure's symmetry changes no entry by more than 0.1 GPa.

| C (GPa) | xx | yy | zz | yz | xz | xy |
| --- | --- | --- | --- | --- | --- | --- |
| xx | 108.3 | 19.2 | 20.2 | −0.2 | −9.0 | −3.2 |
| yy | 19.2 | 98.7 | 20.3 | 1.2 | −3.2 | −7.8 |
| zz | 20.2 | 20.3 | 90.7 | 13.6 | −23.5 | 2.6 |
| yz | −0.2 | 1.2 | 13.6 | 30.7 | −0.1 | −5.2 |
| xz | −9.0 | −3.2 | −23.5 | −0.1 | 23.9 | 4.2 |
| xy | −3.2 | −7.8 | 2.6 | −5.2 | 4.2 | 35.4 |

Its least eigenvalue is 13.1 GPa, so it resists every strain. Its inverse is the compliance S, and one over the sum of S's upper left nine entries is the static bulk modulus under even pressure, 37.2 GPa.

### Grüneisen parameters

The force constants were calculated again in each of the twelve strained cells. A mode with eigenvector e and angular frequency ω then has γᵢ = −⟨e|∂D/∂εᵢ|e⟩/(2ω²) = −∂ln ω/∂εᵢ, where D is the dynamical matrix, and its volume parameter is the mean of γ along x, y and z. The optical modes at Γ are these. Modes within 0.005 THz share their mean. No separate long-range electric term is added to the phonons, so the splitting of longitudinal from transverse optical modes is missing at Γ and rough near it.

| Mode | THz | Mostly | γ xx | γ yy | γ zz | γ volume |
| --- | --- | --- | --- | --- | --- | --- |
| 4 | 2.65 | Se 59% | 0.78 | −0.28 | −0.54 | −0.01 |
| 5 | 3.38 | Se 53% | 1.09 | 1.47 | 0.89 | 1.15 |
| 6 | 4.10 | Se 53% | 1.06 | 0.89 | 0.25 | 0.74 |
| 7 | 4.33 | O 63% | 0.22 | 1.37 | −0.53 | 0.35 |
| 8 | 4.60 | Se 52% | 0.64 | 1.17 | 0.20 | 0.67 |
| 9 | 4.72 | Se 58% | 0.44 | 0.31 | 0.23 | 0.32 |
| 10 | 5.47 | Se 63% | 0.33 | 0.72 | 0.79 | 0.61 |
| 11 | 6.38 | O 72% | 1.14 | 1.15 | 0.58 | 0.96 |
| 12 | 6.66 | O 46% | 0.34 | 0.69 | −0.37 | 0.22 |
| 13 | 7.13 | O 77% | 0.42 | 0.47 | 0.02 | 0.30 |
| 14 | 7.60 | O 76% | 1.21 | 0.67 | 0.67 | 0.85 |
| 15 | 7.88 | O 71% | 0.40 | 0.83 | 0.35 | 0.53 |
| 16 | 8.20 | O 72% | 0.25 | 0.21 | −0.13 | 0.11 |
| 17 | 8.20 | O 61% | 0.25 | 0.21 | −0.13 | 0.11 |
| 18 | 8.98 | O 88% | 0.34 | 0.62 | 0.51 | 0.49 |
| 19 | 9.64 | O 75% | 0.58 | 0.41 | 0.58 | 0.52 |
| 20 | 10.09 | O 83% | 0.37 | 1.12 | 0.63 | 0.71 |
| 21 | 10.43 | O 69% | 0.91 | 0.48 | 0.78 | 0.72 |
| 22 | 10.97 | O 70% | 0.49 | 0.10 | −0.02 | 0.19 |
| 23 | 11.49 | O 81% | 0.54 | 0.44 | 0.73 | 0.57 |
| 24 | 12.13 | O 75% | 0.59 | 0.53 | 0.56 | 0.56 |
| 25 | 12.98 | O 91% | 0.91 | 0.62 | 0.63 | 0.72 |
| 26 | 13.23 | O 66% | 0.36 | 0.27 | 0.34 | 0.32 |
| 27 | 13.83 | O 77% | 0.72 | 0.56 | 0.36 | 0.55 |
| 28 | 14.00 | O 67% | 0.19 | 0.16 | 0.82 | 0.39 |
| 29 | 14.46 | O 80% | 0.74 | 0.27 | 0.45 | 0.49 |
| 30 | 14.90 | O 67% | 0.55 | 0.11 | 0.21 | 0.29 |
| 31 | 16.20 | O 75% | 0.68 | −0.06 | 1.23 | 0.62 |
| 32 | 16.33 | O 62% | 0.55 | 0.33 | 0.38 | 0.42 |
| 33 | 18.08 | Be 54% | 0.84 | 1.00 | 0.59 | 0.81 |
| 34 | 19.05 | O 74% | 0.84 | 1.13 | −0.05 | 0.64 |
| 35 | 20.33 | O 79% | 0.51 | 0.11 | 0.63 | 0.42 |
| 36 | 20.75 | O 58% | 0.50 | 0.62 | 0.10 | 0.41 |
| 37 | 21.17 | O 56% | 1.07 | 1.69 | 0.49 | 1.08 |
| 38 | 21.36 | O 50% | 0.42 | 1.01 | 0.31 | 0.58 |
| 39 | 22.44 | O 46% | 0.43 | 0.49 | 0.25 | 0.39 |
| 40 | 22.90 | O 70% | 0.42 | 0.42 | −0.01 | 0.28 |
| 41 | 23.52 | O 54% | 0.54 | 0.25 | 0.69 | 0.49 |
| 42 | 23.80 | Be 55% | 0.63 | 0.56 | 0.39 | 0.52 |
| 43 | 24.60 | O 75% | 0.26 | 0.23 | 0.19 | 0.23 |
| 44 | 25.05 | O 66% | 0.26 | 0.19 | 0.23 | 0.23 |
| 45 | 25.98 | O 86% | 0.28 | 0.05 | 0.07 | 0.13 |
| 46 | 27.60 | O 74% | 0.20 | 0.18 | 0.15 | 0.18 |
| 47 | 28.55 | O 70% | 0.25 | 0.07 | 0.83 | 0.38 |
| 48 | 28.92 | O 81% | 0.21 | 0.20 | 0.29 | 0.23 |

Over the whole mesh, with the branches numbered by frequency at each wave vector:

| Branch | Range (THz) | Mean γ | Its standard deviation | Heat capacity at 300 K (k) | Mostly |
| --- | --- | --- | --- | --- | --- |
| 1 | 0.24 to 2.52 | −0.11 | 0.57 | 0.993 | Se 54% |
| 2 | 0.41 to 2.87 | 0.53 | 0.33 | 0.990 | Se 55% |
| 3 | 0.50 to 3.26 | 0.74 | 0.30 | 0.985 | Se 55% |
| 4 | 2.47 to 3.67 | 0.80 | 0.32 | 0.979 | Se 55% |
| 5 | 2.87 to 4.14 | 0.71 | 0.26 | 0.973 | Se 53% |
| 6 | 3.46 to 4.44 | 0.59 | 0.20 | 0.966 | Se 52% |
| 7 | 3.96 to 4.77 | 0.59 | 0.22 | 0.960 | Se 50% |
| 8 | 4.50 to 5.04 | 0.56 | 0.23 | 0.953 | Se 54% |
| 9 | 4.73 to 5.33 | 0.45 | 0.14 | 0.947 | Se 52% |
| 10 | 5.12 to 5.75 | 0.72 | 0.22 | 0.939 | Se 47% |
| 11 | 5.97 to 6.51 | 0.67 | 0.27 | 0.921 | O 59% |
| 12 | 6.22 to 6.96 | 0.38 | 0.17 | 0.911 | O 63% |
| 13 | 6.66 to 7.28 | 0.41 | 0.14 | 0.902 | O 69% |
| 14 | 7.30 to 7.68 | 0.64 | 0.12 | 0.889 | O 71% |
| 15 | 7.55 to 8.01 | 0.30 | 0.15 | 0.880 | O 69% |
| 16 | 7.86 to 8.21 | 0.18 | 0.14 | 0.873 | O 73% |
| 17 | 8.23 to 8.66 | 0.43 | 0.12 | 0.862 | O 74% |
| 18 | 8.65 to 9.27 | 0.43 | 0.11 | 0.842 | O 81% |
| 19 | 9.24 to 9.74 | 0.53 | 0.14 | 0.829 | O 78% |
| 20 | 9.51 to 10.36 | 0.62 | 0.15 | 0.814 | O 79% |
| 21 | 9.83 to 10.92 | 0.58 | 0.19 | 0.800 | O 77% |
| 22 | 10.62 to 11.22 | 0.47 | 0.19 | 0.780 | O 77% |
| 23 | 10.99 to 11.76 | 0.48 | 0.09 | 0.763 | O 81% |
| 24 | 11.59 to 12.29 | 0.48 | 0.06 | 0.743 | O 76% |
| 25 | 12.21 to 13.03 | 0.53 | 0.09 | 0.719 | O 84% |
| 26 | 12.49 to 13.39 | 0.39 | 0.08 | 0.706 | O 79% |
| 27 | 13.28 to 13.97 | 0.64 | 0.11 | 0.682 | O 73% |
| 28 | 13.80 to 14.35 | 0.54 | 0.05 | 0.668 | O 59% |
| 29 | 14.32 to 14.89 | 0.43 | 0.04 | 0.646 | O 80% |
| 30 | 14.89 to 15.94 | 0.28 | 0.06 | 0.614 | O 75% |
| 31 | 15.99 to 16.89 | 0.51 | 0.06 | 0.579 | O 71% |
| 32 | 16.39 to 17.61 | 0.54 | 0.06 | 0.559 | O 71% |
| 33 | 18.02 to 18.81 | 0.73 | 0.06 | 0.508 | Be 51% |
| 34 | 19.00 to 19.84 | 0.64 | 0.10 | 0.471 | O 71% |
| 35 | 20.13 to 20.76 | 0.46 | 0.06 | 0.439 | O 64% |
| 36 | 20.65 to 21.29 | 0.52 | 0.11 | 0.423 | O 64% |
| 37 | 21.17 to 21.60 | 0.79 | 0.20 | 0.409 | O 52% |
| 38 | 21.38 to 22.36 | 0.65 | 0.11 | 0.392 | O 53% |
| 39 | 22.27 to 22.81 | 0.39 | 0.06 | 0.373 | O 56% |
| 40 | 22.72 to 23.32 | 0.41 | 0.08 | 0.362 | O 54% |
| 41 | 23.07 to 23.85 | 0.46 | 0.06 | 0.347 | O 46% |
| 42 | 23.75 to 24.65 | 0.33 | 0.06 | 0.324 | O 62% |
| 43 | 24.51 to 25.26 | 0.26 | 0.03 | 0.309 | O 70% |
| 44 | 25.02 to 26.43 | 0.20 | 0.03 | 0.282 | O 77% |
| 45 | 26.08 to 27.72 | 0.18 | 0.04 | 0.255 | O 77% |
| 46 | 27.51 to 28.19 | 0.21 | 0.04 | 0.237 | O 73% |
| 47 | 28.21 to 28.97 | 0.31 | 0.04 | 0.220 | O 72% |
| 48 | 28.95 to 30.78 | 0.30 | 0.04 | 0.201 | O 73% |

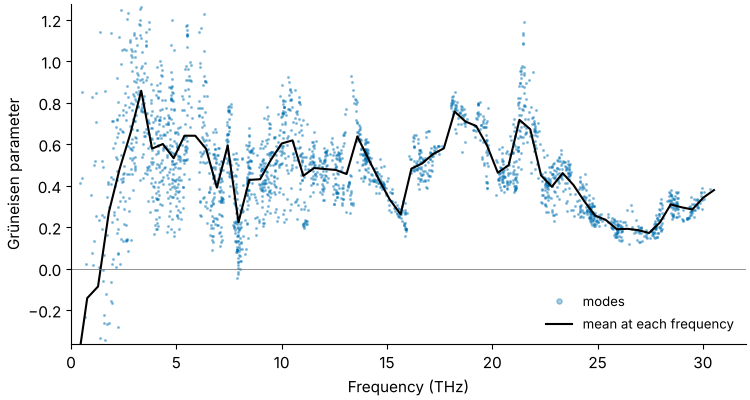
The volume Grüneisen parameters of 2,500 modes of S1 picked at random from the mesh, of which 24 lie outside the plot. A positive one softens as the crystal swells. Modes with a negative one hold 2.0% of the heat capacity at 300 K.

### Expansion to first order

Warming at a fixed cell builds up a thermal pressure, positive in compression, whose slope with temperature is Σ c·γᵢ/V over the modes, where c is a mode's heat capacity. Letting the cell yield turns that into α = S·Σ c·γ/V. At 300 K, Cv = 2.0138 k per atom and V = 13.227 Å³ per atom, so Cv/V = 2.1020 MPa/K.

| Direction | γ, weighted by heat capacity | Thermal pressure's slope (MPa/K) | α (10⁻⁶/K) |
| --- | --- | --- | --- |
| xx | 0.559 | 1.176 | 8.65 |
| yy | 0.612 | 1.286 | 10.63 |
| zz | 0.319 | 0.671 | 3.13 |
| yz | 0.118 | 0.249 | 6.10 |
| xz | −0.051 | −0.107 | 3.55 |
| xy | −0.083 | −0.175 | −1.54 |

The first three add up to a volume coefficient of 22.4×10⁻⁶/K, and the shears are engineering strains. The tensor's principal values are 1.5, 9.2, 11.7×10⁻⁶/K. Zero-point motion alone swells the static cell by 0.95% in volume. The heat capacity at constant pressure adds T·V·α·C·α, which is 0.0079 k per atom at 300 K.

| T (K) | γ = αBV/Cv | α along a (10⁻⁶/K) | along b | along c | α volume | Volume over the static one (%) | Cp (J/(K mol of atoms)) |
| --- | --- | --- | --- | --- | --- | --- | --- |
| 30 | 0.320 | 0.48 | 0.77 | −0.03 | 0.97 | 0.947 | 0.897 |
| 40 | 0.379 | 0.87 | 1.36 | 0.16 | 2.04 | 0.948 | 1.596 |
| 50 | 0.404 | 1.29 | 1.97 | 0.43 | 3.21 | 0.951 | 2.360 |
| 75 | 0.418 | 2.34 | 3.38 | 1.22 | 6.13 | 0.963 | 4.346 |
| 100 | 0.417 | 3.36 | 4.57 | 2.12 | 8.81 | 0.982 | 6.270 |
| 125 | 0.414 | 4.31 | 5.56 | 3.01 | 11.24 | 1.007 | 8.055 |
| 150 | 0.412 | 5.17 | 6.42 | 3.84 | 13.44 | 1.038 | 9.693 |
| 200 | 0.407 | 6.63 | 7.89 | 5.21 | 17.18 | 1.114 | 12.560 |
| 250 | 0.401 | 7.77 | 9.08 | 6.22 | 20.13 | 1.208 | 14.917 |
| 300 | 0.397 | 8.65 | 10.02 | 6.95 | 22.40 | 1.315 | 16.809 |
| 350 | 0.393 | 9.31 | 10.75 | 7.48 | 24.14 | 1.431 | 18.304 |
| 400 | 0.390 | 9.82 | 11.32 | 7.88 | 25.47 | 1.555 | 19.482 |
| 450 | 0.388 | 10.20 | 11.76 | 8.19 | 26.50 | 1.685 | 20.413 |
| 500 | 0.386 | 10.51 | 12.10 | 8.43 | 27.31 | 1.820 | 21.155 |
| 600 | 0.383 | 10.93 | 12.60 | 8.76 | 28.45 | 2.099 | 22.240 |
| 700 | 0.381 | 11.21 | 12.92 | 8.97 | 29.21 | 2.388 | 22.976 |
| 800 | 0.380 | 11.41 | 13.14 | 9.12 | 29.72 | 2.682 | 23.499 |
| 900 | 0.379 | 11.54 | 13.30 | 9.23 | 30.09 | 2.982 | 23.886 |
| 1000 | 0.378 | 11.64 | 13.42 | 9.30 | 30.36 | 3.284 | 24.182 |

Under 30 K the mesh is too coarse for the few modes that count.

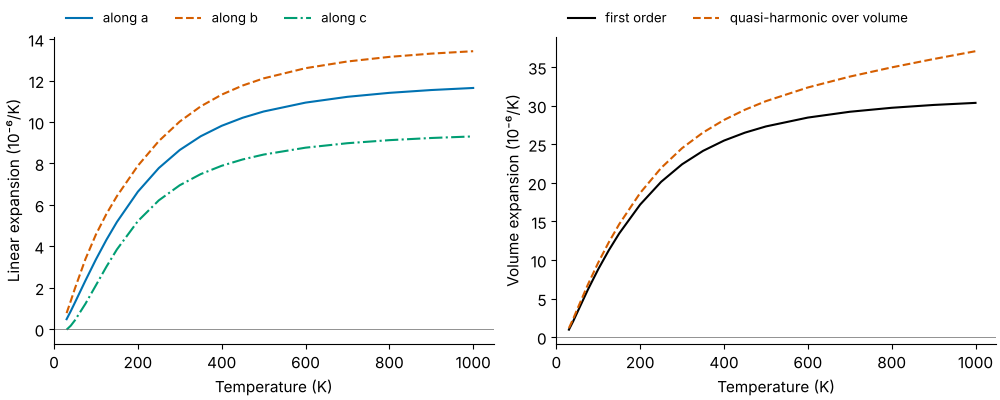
The coefficients of thermal expansion of S1, along the conventional cell's axes to first order (left) and of its volume (right). The quasi-harmonic curve ends where its least free energy leaves the volumes in the fit, or at 1,000 K.

### The quasi-harmonic approximation over volume

At each of these volumes the cell's shape and the atoms were relaxed in the static potential, and the phonons were calculated again. Energies are in meV per atom, the static one being measured from the static minimum.

| Change (%) | Volume (Å³/atom) | Static energy | Static pressure (GPa) | Lowest mode (THz) | Mean (THz) | Phonons' free energy at 0 K | 300 K | 600 K | 900 K | In the fit |
| --- | --- | --- | --- | --- | --- | --- | --- | --- | --- | --- |
| −3.5 | 12.764 | 1.92 | 1.336 | 0.24 | 13.863 | 86.00 | 63.58 | −9.04 | −116.51 | yes |
| −2.0 | 12.963 | 0.62 | 0.757 | 0.23 | 13.796 | 85.58 | 62.98 | −10.01 | −117.90 | yes |
| −1.0 | 13.095 | 0.15 | 0.376 | 0.24 | 13.751 | 85.30 | 62.57 | −10.67 | −118.83 | yes |
| 0.0 | 13.227 | 0.00 | 0.000 | 0.23 | 13.705 | 85.02 | 62.18 | −11.29 | −119.71 | yes |
| 1.0 | 13.360 | 0.15 | −0.369 | 0.23 | 13.657 | 84.72 | 61.77 | −11.95 | −120.65 | yes |
| 2.0 | 13.492 | 0.61 | −0.730 | 0.22 | 13.608 | 84.42 | 61.35 | −12.62 | −121.61 | yes |
| 3.5 | 13.690 | 1.84 | −1.252 | 0.24 | 13.534 | 83.96 | 60.71 | −13.64 | −123.06 | yes |
| 5.0 | 13.889 | 3.70 | −1.750 | 0.22 | 13.460 | 83.50 | 60.06 | −14.68 | −124.53 | yes |
| 7.0 | 14.153 | 7.10 | −2.368 | 0.19 | 13.360 | 82.88 | 59.18 | −16.10 | −126.55 | yes |
| 9.5 | 14.484 | 12.72 | −3.063 | 0.20 | 13.234 | 82.10 | 58.05 | −17.95 | −129.19 | yes |

The static energy is fitted by a third-order Birch–Murnaghan curve, which gives the calculated pressures within 0.03 GPa, and the phonons' free energy by a parabola, which misses it at 300 K by at most 0.009 meV per atom. Their sum F is least at the equilibrium volume. There B = V·∂²F/∂V², α = (∂s/∂V)/B with s the entropy, and Cp = Cv + T·V·B·α².

| T (K) | Volume (Å³/atom) | B (GPa) | α volume (10⁻⁶/K) | The same to first order | Cp (J/(K mol of atoms)) |
| --- | --- | --- | --- | --- | --- |
| 0 | 13.3530 | 36.2 | 0.0 | 0.0 | 0.000 |
| 50 | 13.3539 | 36.2 | 3.6 | 3.2 | 2.377 |
| 75 | 13.3556 | 36.2 | 6.8 | 6.1 | 4.370 |
| 100 | 13.3586 | 36.2 | 9.7 | 8.8 | 6.299 |
| 125 | 13.3620 | 36.1 | 12.3 | 11.2 | 8.089 |
| 150 | 13.3668 | 36.1 | 14.6 | 13.4 | 9.730 |
| 200 | 13.3779 | 35.9 | 18.7 | 17.2 | 12.601 |
| 250 | 13.3913 | 35.8 | 21.9 | 20.1 | 14.957 |
| 300 | 13.4072 | 35.6 | 24.5 | 22.4 | 16.845 |
| 350 | 13.4239 | 35.5 | 26.5 | 24.1 | 18.336 |
| 400 | 13.4424 | 35.3 | 28.1 | 25.5 | 19.508 |
| 450 | 13.4618 | 35.1 | 29.5 | 26.5 | 20.434 |
| 500 | 13.4820 | 34.9 | 30.6 | 27.3 | 21.171 |
| 600 | 13.5245 | 34.5 | 32.4 | 28.5 | 22.249 |
| 700 | 13.5697 | 34.1 | 33.8 | 29.2 | 22.980 |
| 800 | 13.6161 | 33.7 | 35.0 | 29.7 | 23.502 |
| 900 | 13.6647 | 33.2 | 36.0 | 30.1 | 23.890 |
| 1000 | 13.7145 | 32.8 | 37.1 | 30.4 | 24.191 |

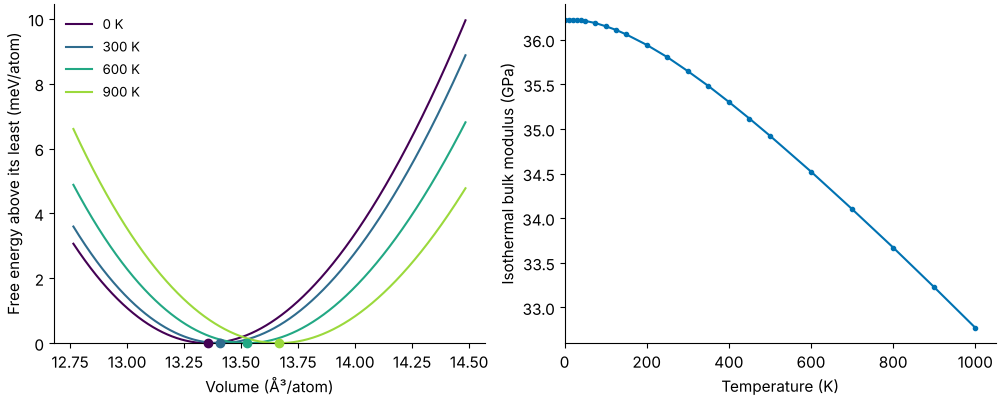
The fitted quasi-harmonic free energy of S1 against volume, each curve measured from its own lowest value, with a dot on each minimum that lies inside the range (left). The bulk modulus is the curvature at the minimum (right).

### Error bars

The first-order calculation was repeated with a supercell of 1392 atoms, a mesh of 10×6×6 and strains of ±1.0%. Its lowest mode is 0.16 THz. At 300 K the two runs give the following.

| Run | α along a (10⁻⁶/K) | along b | along c | α volume | γ = αBV/Cv | Static B (GPa) | Cp (J/(K mol of atoms)) | Entropy (J/(K mol of atoms)) |
| --- | --- | --- | --- | --- | --- | --- | --- | --- |
| Main | 8.65 | 10.02 | 6.95 | 22.40 | 0.40 | 37.24 | 16.81 | 16.33 |
| Repeated | 8.55 | 10.19 | 6.19 | 22.37 | 0.40 | 37.24 | 16.81 | 16.33 |

The fit over volume was repeated without an outer volume.

| Fit | B (GPa) | α volume (10⁻⁶/K) |
| --- | --- | --- |
| All volumes | 35.65 | 24.49 |
| Without the smallest | 35.91 | 23.99 |
| Without the largest | 35.71 | 24.40 |

The potential was tested against r²SCAN+rVV10 in a cell of 16 atoms of S1, at rest and with every atom moved at random by about 0.06 Å along each axis, one way and then the opposite way. The part of the forces that changes sign is harmonic, and the part that keeps its sign is anharmonic.

| Part | DFT's rms force (eV/Å) | The potential's over DFT's, by least squares | Rms miss |
| --- | --- | --- | --- |
| Harmonic | 1.5895 | 1.01 | 4% |
| Anharmonic | 0.4667 | 0.97 | 4% |

Scaling each set of constants to match DFT gives a further row. The expansion goes as the cubic constants over the square of the harmonic ones, γ as their plain ratio, B as the harmonic ones, and the entropy as −1.5R times their logarithm.

| Value | Source | Arithmetic | Change |
| --- | --- | --- | --- |
| Volume expansion, first order (10⁻⁶/K) | supercell, mesh and strain | 22.37 − 22.40 | −0.03 |
| Volume expansion, first order (10⁻⁶/K) | the two theories | 24.49 − 22.40 | 2.09 |
| Volume expansion, first order (10⁻⁶/K) | the potential against DFT | 22.40 × (1.01²/0.97 − 1) | 1.16 |
| Volume expansion, quasi-harmonic over volume (10⁻⁶/K) | the two theories | 22.40 − 24.49 | −2.09 |
| Volume expansion, quasi-harmonic over volume (10⁻⁶/K) | the fit's range | 23.99 − 24.49 | −0.50 |
| Volume expansion, quasi-harmonic over volume (10⁻⁶/K) | the potential against DFT | 24.49 × (1.01²/0.97 − 1) | 1.26 |
| Grüneisen parameter, αBV/Cv | supercell, mesh and strain | 0.40 − 0.40 | 0.00 |
| Grüneisen parameter, αBV/Cv | the two theories | 2.09 × 0.0177, which is BV/Cv in 10⁶ K | 0.04 |
| Grüneisen parameter, αBV/Cv | the potential against DFT | 0.40 × (1.01/0.97 − 1) | 0.02 |
| Cp (J/(K mol of atoms)) | supercell, mesh and strain | 16.81 − 16.81 | 0.00 |
| Cp (J/(K mol of atoms)) | the expansion's bar | 2 × 2.39/22.40 × 0.07, which is Cp − Cv | 0.01 |
| Vibrational entropy (J/(K mol of atoms)) | supercell, mesh and strain | 16.33 − 16.33 | 0.00 |
| Vibrational entropy (J/(K mol of atoms)) | the potential against DFT | 1.5R × ln 1.01 | 0.12 |
| Static bulk modulus (GPa) | supercell, mesh and strain | 37.24 − 37.24 | 0.00 |
| Static bulk modulus (GPa) | the potential against DFT | 37.24 × (1/1.01 − 1) | −0.37 |
| Bulk modulus, quasi-harmonic over volume (GPa) | the fit's range | 35.91 − 35.65 | 0.26 |
| Bulk modulus, quasi-harmonic over volume (GPa) | the potential against DFT | 35.65 × (1/1.01 − 1) | −0.35 |

A value's bar is the root of the sum of the squares of its changes, and at least one in the last place that is printed.

## The polymorph's values

| At 300 K | Value | Error bar | The bar covers |
| --- | --- | --- | --- |
| Volume expansion, first order (10⁻⁶/K) | 22.4 | ±2.4 | supercell, mesh and strain; the two theories; the potential against DFT |
| Volume expansion, quasi-harmonic over volume (10⁻⁶/K) | 24.5 | ±2.5 | the two theories; the fit's range; the potential against DFT |
| Grüneisen parameter, αBV/Cv | 0.40 | ±0.04 | supercell, mesh and strain; the two theories; the potential against DFT |
| Cp (J/(K mol of atoms)) | 16.81 | ±0.01 | supercell, mesh and strain; the expansion's bar |
| Vibrational entropy (J/(K mol of atoms)) | 16.33 | ±0.12 | supercell, mesh and strain; the potential against DFT |
| Static bulk modulus (GPa) | 37.2 | ±0.4 | supercell, mesh and strain; the potential against DFT |
| Bulk modulus, quasi-harmonic over volume (GPa) | 35.6 | ±0.4 | the fit's range; the potential against DFT |
| Cp (J/(g K)) | 0.581 | ±0.001 | supercell, mesh and strain; the expansion's bar |
| Debye temperature of the hot limit, from the mean square frequency (K) | 988 | not calculated | nothing |

The linear expansion of S1 at 300 K, to first order and in 10⁻⁶/K, is:

| Run | Along a | Along b | Along c | Least principal value | Middle | Greatest |
| --- | --- | --- | --- | --- | --- | --- |
| Main | 8.6 | 10.0 | 6.9 | 1.5 | 9.2 | 11.7 |
| Repeated with other settings | 8.5 | 10.2 | 6.2 | 1.9 | 8.7 | 11.7 |

No bar covers anharmonicity beyond the quasi-harmonic level or the functional's error. The test against DFT enters only as overall ratios of the forces in a fixed cell, and strains nothing, so the potential's error can be far over these bars, most of all in the bulk modulus. No separate long-range electric term is added to the phonons, so the splitting of longitudinal from transverse optical modes is missing at Γ and rough near it. Values above room temperature assume that the phase survives.
